# Inelastic neutron scattering: BaReMo5, polymorph F1

BaReMo5 is treated as an alloy, with no charges.

The phonons here are calculated in the learned interatomic potential that was used for the structure search.

A neutron that creates a phonon loses that phonon's energy, so the scattering at each momentum transfer Q maps the spectrum. For one mode of angular frequency ω and eigenvector e, the strength is |Σ b·exp(−Q·U·Q/2)·(Q·e)/√m|²·(n + 1)·ħ/(2ω). Σ runs over the primitive cell's N atoms, b is the natural element's coherent scattering length in pymatgen's table, U the atom's mean square displacement, m its mass and n the mode's occupation. The dynamical matrix is taken at Q with the atoms' positions in its phases, so e already holds the phase factor through which the atoms interfere. S(Q, E) is the sum of the strengths in an energy bin, averaged over the directions of Q, and divided by N and by the bin's width. Modes under 0.1 THz are left out.

Polymorph F1 is an ensemble of orderings. This covers ordering F1-1 (P4mm, 42 atoms) and ordering F1-345 (Pmm2, 42 atoms), which stand for 65% and 33% of its weight at 300 K, each for itself and for any uncalculated orderings that are assigned to it.

## Ordering F1-1

The phonons are the learned potential's, from a supercell of 2520 atoms. In each of 40 shells of Q, 0.25 1/Å thick, 100 vectors were drawn at random. The table gives S(Q, E) in thousandths of fm² per meV and atom, averaged over ranges of Q in 1/Å. Empty rows are skipped. Below the optical modes the scattering comes from few of the vectors, and is the least sure. Warming fills the low modes, but its thermal factor also weakens every one-phonon line, so the warm spectrum can lie under the cold one at high energies.

| Energy (meV) | 20 K, Q 0 to 2 | 20 K, Q 2 to 4 | 20 K, Q 4 to 6 | 20 K, Q 6 to 8 | 20 K, Q 8 to 10 | 300 K, Q 2 to 10 |
| --- | --- | --- | --- | --- | --- | --- |
| 0.0 to 0.9 | 0.2 | 4.7 | 19.8 | 2.0 | 2.6 | 82.8 |
| 0.9 to 1.8 | 0.1 | 1.4 | 30.1 | 22.7 | 98.9 | 312.5 |
| 1.8 to 2.7 | 0.9 | 6.6 | 31.5 | 51.6 | 66.1 | 167.5 |
| 2.7 to 3.6 | 1.4 | 8.2 | 41.0 | 45.0 | 64.0 | 139.6 |
| 3.6 to 4.5 | 2.2 | 13.7 | 43.0 | 72.3 | 115.6 | 169.2 |
| 4.5 to 5.4 | 2.8 | 20.1 | 46.3 | 90.2 | 151.5 | 175.2 |
| 5.4 to 6.3 | 1.9 | 15.6 | 47.6 | 81.1 | 128.1 | 155.8 |
| 6.3 to 7.2 | 1.3 | 14.4 | 38.4 | 67.5 | 106.1 | 129.0 |
| 7.2 to 8.1 | 1.2 | 13.1 | 34.3 | 60.6 | 105.3 | 124.4 |
| 8.1 to 9.0 | 1.4 | 14.8 | 40.5 | 78.7 | 121.2 | 138.5 |
| 9.0 to 9.9 | 1.1 | 16.4 | 44.5 | 79.1 | 122.3 | 146.2 |
| 9.9 to 10.8 | 1.1 | 14.3 | 38.0 | 65.8 | 114.8 | 130.9 |
| 10.8 to 11.7 | 0.8 | 11.8 | 30.7 | 59.2 | 102.2 | 114.0 |
| 11.7 to 12.7 | 0.8 | 14.6 | 35.9 | 63.1 | 89.1 | 110.6 |
| 12.7 to 13.6 | 1.0 | 15.0 | 38.5 | 69.7 | 114.8 | 123.6 |
| 13.6 to 14.5 | 0.6 | 12.3 | 32.3 | 57.8 | 94.2 | 100.6 |
| 14.5 to 15.4 | 0.5 | 12.2 | 31.6 | 61.9 | 102.0 | 102.1 |
| 15.4 to 16.3 | 0.7 | 14.8 | 39.2 | 75.0 | 112.5 | 114.1 |
| 16.3 to 17.2 | 1.0 | 15.9 | 44.7 | 81.7 | 129.1 | 122.4 |
| 17.2 to 18.1 | 0.8 | 13.2 | 37.6 | 64.4 | 104.5 | 97.2 |
| 18.1 to 19.0 | 0.6 | 13.6 | 35.4 | 68.5 | 108.1 | 96.6 |
| 19.0 to 19.9 | 0.7 | 21.0 | 58.0 | 102.1 | 162.0 | 142.4 |
| 19.9 to 20.8 | 1.1 | 19.9 | 61.2 | 108.3 | 179.4 | 147.7 |
| 20.8 to 21.7 | 1.7 | 25.0 | 63.8 | 134.0 | 202.5 | 165.7 |
| 21.7 to 22.6 | 1.7 | 24.5 | 61.8 | 120.6 | 190.0 | 151.7 |
| 22.6 to 23.5 | 1.8 | 21.6 | 55.5 | 110.5 | 172.8 | 134.8 |
| 23.5 to 24.4 | 2.3 | 21.6 | 58.5 | 102.4 | 168.3 | 128.2 |
| 24.4 to 25.3 | 2.5 | 19.9 | 53.4 | 99.7 | 162.3 | 119.6 |
| 25.3 to 26.2 | 3.1 | 17.2 | 44.3 | 89.2 | 148.6 | 104.2 |
| 26.2 to 27.1 | 3.0 | 12.4 | 30.6 | 70.0 | 103.7 | 73.8 |
| 27.1 to 28.0 | 2.4 | 8.6 | 24.1 | 50.1 | 74.9 | 52.9 |
| 28.0 to 28.9 | 2.9 | 10.1 | 28.0 | 54.1 | 85.6 | 58.6 |
| 28.9 to 29.8 | 3.7 | 11.3 | 31.3 | 59.1 | 94.8 | 63.9 |
| 29.8 to 30.7 | 3.5 | 11.3 | 29.6 | 58.7 | 94.6 | 62.1 |
| 30.7 to 31.6 | 4.8 | 15.6 | 38.8 | 71.8 | 108.3 | 74.2 |
| 31.6 to 32.5 | 3.5 | 10.5 | 28.7 | 50.4 | 81.0 | 53.3 |
| 32.5 to 33.4 | 1.7 | 4.2 | 10.6 | 24.4 | 45.2 | 25.9 |
| 33.4 to 34.3 | 0.5 | 1.9 | 4.1 | 9.3 | 13.6 | 8.8 |
| 34.3 to 35.2 | 0.1 | 0.2 | 0.3 | 0.9 | 2.0 | 1.0 |

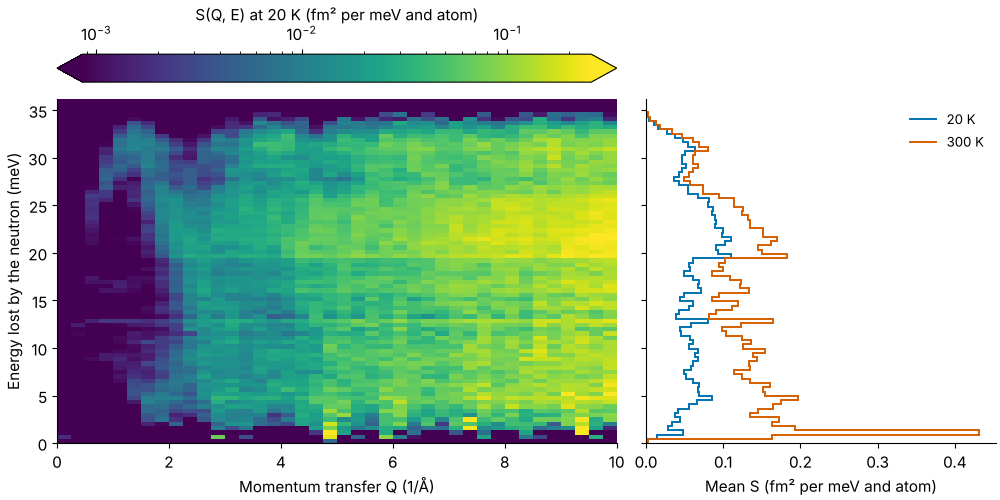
The coherent one-phonon scattering by a powder of ordering F1-1 at 20 K (left, on a logarithmic scale), and its mean over Q from 2 to 10 1/Å at two temperatures (right). The speckle comes from sampling 100 vectors in each shell of Q.

These are the peaks of the mean spectrum at 20 K. A peak is a bin, 0.45 meV wide, that stands over three combined standard errors above the dip between it and any higher one. The search starts after the first bin that lies wholly above 0.1 THz, and at most the ten highest are listed.

| Energy (meV) | THz | S (fm² per meV and atom) | Standard error of S over ten batches of directions |
| --- | --- | --- | --- |
| 4.7 | 1.15 | 0.0857 | ±0.0043 |
| 9.7 | 2.35 | 0.0675 | ±0.0037 |
| 12.9 | 3.11 | 0.0804 | ±0.0034 |
| 14.7 | 3.55 | 0.0603 | ±0.0024 |
| 16.0 | 3.88 | 0.0713 | ±0.0020 |
| 19.7 | 4.75 | 0.1103 | ±0.0031 |
| 21.5 | 5.19 | 0.1099 | ±0.0038 |
| 30.9 | 7.48 | 0.0632 | ±0.0032 |

## Ordering F1-345

The phonons are the learned potential's, from a supercell of 2520 atoms. In each of 40 shells of Q, 0.25 1/Å thick, 100 vectors were drawn at random. The table gives S(Q, E) in thousandths of fm² per meV and atom, averaged over ranges of Q in 1/Å. Empty rows are skipped. Below the optical modes the scattering comes from few of the vectors, and is the least sure. Warming fills the low modes, but its thermal factor also weakens every one-phonon line, so the warm spectrum can lie under the cold one at high energies.

| Energy (meV) | 20 K, Q 0 to 2 | 20 K, Q 2 to 4 | 20 K, Q 4 to 6 | 20 K, Q 6 to 8 | 20 K, Q 8 to 10 | 300 K, Q 2 to 10 |
| --- | --- | --- | --- | --- | --- | --- |
| 0.0 to 0.9 | 0.2 | 5.3 | 23.4 | 2.1 | 103.7 | 321.9 |
| 0.9 to 1.8 | 0.1 | 1.1 | 31.7 | 2.9 | 27.8 | 136.4 |
| 1.8 to 2.7 | 0.9 | 6.3 | 33.4 | 64.1 | 62.8 | 190.3 |
| 2.7 to 3.6 | 1.4 | 7.1 | 34.8 | 42.4 | 60.2 | 123.5 |
| 3.6 to 4.5 | 2.2 | 14.1 | 43.8 | 71.9 | 112.2 | 168.2 |
| 4.5 to 5.4 | 2.7 | 19.8 | 49.3 | 88.7 | 155.0 | 183.3 |
| 5.4 to 6.2 | 2.0 | 15.3 | 47.8 | 80.3 | 124.2 | 146.8 |
| 6.2 to 7.1 | 1.4 | 14.3 | 37.0 | 70.7 | 107.1 | 129.9 |
| 7.1 to 8.0 | 1.3 | 13.3 | 36.6 | 60.3 | 101.7 | 120.0 |
| 8.0 to 8.9 | 1.3 | 14.3 | 36.4 | 77.5 | 123.8 | 137.1 |
| 8.9 to 9.8 | 1.1 | 15.9 | 43.3 | 75.9 | 120.4 | 138.6 |
| 9.8 to 10.7 | 0.9 | 14.1 | 36.9 | 66.1 | 102.9 | 123.5 |
| 10.7 to 11.6 | 0.7 | 10.6 | 29.9 | 49.6 | 88.4 | 102.0 |
| 11.6 to 12.5 | 0.5 | 12.2 | 27.3 | 53.9 | 76.5 | 95.3 |
| 12.5 to 13.4 | 0.8 | 14.1 | 38.7 | 67.3 | 108.3 | 121.0 |
| 13.4 to 14.3 | 0.6 | 14.0 | 35.1 | 67.8 | 103.9 | 114.2 |
| 14.3 to 15.2 | 0.8 | 15.5 | 42.2 | 77.9 | 133.8 | 133.3 |
| 15.2 to 16.1 | 1.0 | 18.3 | 49.3 | 95.7 | 146.1 | 146.9 |
| 16.1 to 16.9 | 0.9 | 14.5 | 37.1 | 68.5 | 109.4 | 104.0 |
| 16.9 to 17.8 | 0.7 | 14.1 | 41.5 | 66.9 | 106.7 | 101.2 |
| 17.8 to 18.7 | 0.9 | 19.1 | 52.7 | 101.1 | 156.6 | 141.3 |
| 18.7 to 19.6 | 1.0 | 18.6 | 49.7 | 94.0 | 151.3 | 130.3 |
| 19.6 to 20.5 | 1.1 | 22.7 | 66.2 | 114.9 | 189.5 | 158.9 |
| 20.5 to 21.4 | 1.5 | 25.1 | 66.0 | 133.3 | 207.1 | 169.5 |
| 21.4 to 22.3 | 1.6 | 22.6 | 58.2 | 116.7 | 184.4 | 146.4 |
| 22.3 to 23.2 | 2.3 | 23.8 | 61.0 | 117.7 | 183.3 | 144.9 |
| 23.2 to 24.1 | 2.2 | 21.2 | 56.0 | 104.0 | 169.8 | 129.0 |
| 24.1 to 25.0 | 2.2 | 17.8 | 48.2 | 83.5 | 144.4 | 105.6 |
| 25.0 to 25.9 | 2.7 | 16.7 | 43.6 | 88.9 | 140.5 | 101.5 |
| 25.9 to 26.8 | 3.1 | 12.4 | 30.4 | 68.2 | 104.6 | 74.1 |
| 26.8 to 27.7 | 2.5 | 9.7 | 26.7 | 57.8 | 82.6 | 59.6 |
| 27.7 to 28.5 | 3.0 | 10.2 | 27.4 | 54.4 | 87.9 | 59.4 |
| 28.5 to 29.4 | 3.3 | 10.9 | 31.4 | 58.9 | 95.1 | 64.1 |
| 29.4 to 30.3 | 3.5 | 10.9 | 28.5 | 55.5 | 91.6 | 59.8 |
| 30.3 to 31.2 | 4.9 | 15.4 | 39.8 | 76.0 | 114.4 | 77.9 |
| 31.2 to 32.1 | 4.0 | 12.4 | 32.2 | 56.1 | 89.3 | 59.6 |
| 32.1 to 33.0 | 1.7 | 5.3 | 13.8 | 27.9 | 44.6 | 28.3 |
| 33.0 to 33.9 | 0.8 | 2.0 | 4.8 | 12.3 | 23.5 | 13.0 |
| 33.9 to 34.8 | 0.1 | 0.5 | 1.5 | 2.7 | 3.9 | 2.6 |

These are the peaks of the mean spectrum at 20 K. A peak is a bin, 0.45 meV wide, that stands over three combined standard errors above the dip between it and any higher one. The search starts after the first bin that lies wholly above 0.1 THz, and at most the ten highest are listed.

| Energy (meV) | THz | S (fm² per meV and atom) | Standard error of S over ten batches of directions |
| --- | --- | --- | --- |
| 4.7 | 1.13 | 0.0826 | ±0.0063 |
| 9.6 | 2.32 | 0.0652 | ±0.0029 |
| 12.7 | 3.07 | 0.0672 | ±0.0031 |
| 15.8 | 3.83 | 0.0909 | ±0.0021 |
| 18.5 | 4.48 | 0.0898 | ±0.0025 |
| 21.2 | 5.12 | 0.1121 | ±0.0024 |
| 28.3 | 6.85 | 0.0504 | ±0.0018 |
| 31.0 | 7.50 | 0.0637 | ±0.0023 |

## Limits

The bars cover the sampling alone. Incoherent scattering, absorption, scattering by several phonons and the modes' widths are left out, as is which Q and E an instrument can reach.

Further known sources of error: the mesh of k-points or wave vectors.
